# Thermal conductivity of the lattice: Mn5Co3F26, polymorph F2

The DFT runs are in VASP (r²SCAN+rVV10).

The nominal charges in Mn5Co3F26 are Mn +4, Co +2 and F -1.

The phonons here are calculated in the learned interatomic potential that was used for the structure search.

Phonons carry heat in two ways. Each mode travels as a particle until it is scattered, which gives κ = Σ c·v·v·τ/V from its heat capacity c, group velocity v and lifetime τ. Where branches lie closer together than their widths, heat also passes between them like a wave. That second part, the coherence, comes from the terms of the Green–Kubo formula that join two different branches at one wave vector, each weighted by a Lorentzian of their difference in frequency with the sum of their widths. It is negligible in simple crystals, but its share grows with temperature, and it can dominate in large or soft cells. Both need the modes' widths, and so the cubic part of the energy.

Polymorph F2's values are those of ordering F2-14 (P1, 34 atoms) alone. It stands for 100% of the weight at 300 K, which is its own and that of any other orderings that weren't calculated and are assigned to it. It is periodic, so disorder among the sites isn't included.

## Polymorph F2

The structure (34 atoms in the primitive cell) is at rest in the potential, and its harmonic constants come from a supercell of 2992 atoms.

### How anharmonic it is

Six supercells were drawn at each temperature from the harmonic phonons' own distribution of displacements, with zero-point motion and without modes under 0.3 THz. The measure is the rms of the force that the harmonic constants miss, over the rms of the whole force. The test's supercell is smaller than the phonons', and has harmonic constants of its own. Perturbation theory is taken here to be rough where that passes 0.4.

| T (K) | All atoms | F | Mn | Co |
| --- | --- | --- | --- | --- |
| 100 | 0.189 | 0.191 | 0.181 | 0.211 |
| 300 | 0.258 | 0.258 | 0.242 | 0.325 |
| 600 | 0.344 | 0.345 | 0.300 | 0.446 |

### Third-order force constants

Each atom of the primitive cell was moved by ±0.03 Å along each axis, together with each atom within 4.93 Å of it, in a supercell of 272 atoms. That took 50,400 supercells. From the force F on a third atom, Φ = −[F(+,+) − F(+,−) − F(−,+) + F(−,−)]/(4h²), where h is the step. The constants were kept for the 26,854 ordered sets of three atoms, the first in the primitive cell, that all lie within that range of one another. They should not depend on the order of the three, and averaging over the orders changed them by 0.29%. They should also sum to zero over any one atom, since moving the whole crystal costs nothing. The cut-off breaks that rule slightly, and restoring it changed them by 1.72%.

### Widths

A mode decays into two others, or merges with one, at a rate given by the golden rule, and its width is that rate over 2π. The sum runs over a mesh of 192 wave vectors, of which 98 are distinct, with tetrahedra for the conservation of energy. Natural isotopes add a width that doesn't depend on temperature. Widths here are full widths in THz, and a lifetime is τ = 1/(2π × width). These are the optical modes at Γ. The rule fails for a mode that is wider than its frequency, and overstates the isotopes' width in a flat branch. No separate long-range electric term is added to the phonons, so the splitting of longitudinal from transverse optical modes is missing at Γ and rough near it.

| Mode | THz | Width at 100 K | 300 K | 600 K | From isotopes | Lifetime at 300 K (ps) |
| --- | --- | --- | --- | --- | --- | --- |
| 4 | 1.02 | 0.0045 | 0.0161 | 0.0329 | 0.0000 | 9.90 |
| 5 | 1.30 | 0.0044 | 0.0162 | 0.0334 | 0.0000 | 9.81 |
| 6 | 1.64 | 0.0034 | 0.0144 | 0.0301 | 0.0000 | 11.1 |
| 7 | 1.70 | 0.0029 | 0.0130 | 0.0275 | 0.0000 | 12.2 |
| 8 | 2.20 | 0.0080 | 0.0321 | 0.0670 | 0.0000 | 4.95 |
| 9 | 2.31 | 0.0122 | 0.0462 | 0.0955 | 0.0000 | 3.44 |
| 10 | 2.47 | 0.0088 | 0.0366 | 0.0765 | 0.0000 | 4.35 |
| 11 | 2.90 | 0.0215 | 0.0925 | 0.1947 | 0.0000 | 1.72 |
| 12 | 2.99 | 0.0205 | 0.0912 | 0.1918 | 0.0000 | 1.74 |
| 13 | 3.51 | 0.0190 | 0.0920 | 0.1968 | 0.0000 | 1.73 |
| 14 | 3.69 | 0.0205 | 0.1000 | 0.2158 | 0.0000 | 1.59 |
| 15 | 3.90 | 0.0194 | 0.0953 | 0.2036 | 0.0000 | 1.67 |
| 16 | 3.96 | 0.0190 | 0.0910 | 0.1943 | 0.0000 | 1.75 |
| 17 | 4.01 | 0.0183 | 0.0887 | 0.1886 | 0.0000 | 1.79 |
| 18 | 4.10 | 0.0196 | 0.0906 | 0.1920 | 0.0000 | 1.76 |
| 19 | 4.30 | 0.0189 | 0.0924 | 0.1981 | 0.0000 | 1.72 |
| 20 | 4.38 | 0.0199 | 0.0917 | 0.1941 | 0.0000 | 1.74 |
| 21 | 4.47 | 0.0201 | 0.0849 | 0.1791 | 0.0000 | 1.87 |
| 22 | 4.82 | 0.0191 | 0.0885 | 0.1890 | 0.0000 | 1.80 |
| 23 | 4.90 | 0.0311 | 0.1292 | 0.2747 | 0.0000 | 1.23 |
| 24 | 4.99 | 0.0204 | 0.0884 | 0.1880 | 0.0000 | 1.80 |
| 25 | 5.25 | 0.0239 | 0.0927 | 0.1944 | 0.0000 | 1.72 |
| 26 | 5.36 | 0.0344 | 0.1534 | 0.3330 | 0.0000 | 1.04 |
| 27 | 5.48 | 0.0509 | 0.1830 | 0.3813 | 0.0000 | 0.870 |
| 28 | 5.59 | 0.0268 | 0.1075 | 0.2272 | 0.0000 | 1.48 |
| 29 | 5.77 | 0.0365 | 0.1422 | 0.3009 | 0.0000 | 1.12 |
| 30 | 5.86 | 0.0296 | 0.1226 | 0.2616 | 0.0000 | 1.30 |
| 31 | 5.95 | 0.0272 | 0.1103 | 0.2337 | 0.0000 | 1.44 |
| 32 | 6.04 | 0.0259 | 0.1042 | 0.2196 | 0.0000 | 1.53 |
| 33 | 6.13 | 0.0268 | 0.1077 | 0.2274 | 0.0000 | 1.48 |
| 34 | 6.19 | 0.0276 | 0.1141 | 0.2413 | 0.0000 | 1.40 |
| 35 | 6.25 | 0.0467 | 0.1739 | 0.3657 | 0.0000 | 0.915 |
| 36 | 6.35 | 0.0296 | 0.1129 | 0.2379 | 0.0000 | 1.41 |
| 37 | 6.46 | 0.0368 | 0.1516 | 0.3247 | 0.0000 | 1.05 |
| 38 | 6.58 | 0.0342 | 0.1348 | 0.2864 | 0.0000 | 1.18 |
| 39 | 6.75 | 0.0518 | 0.1894 | 0.3998 | 0.0000 | 0.840 |
| 40 | 7.04 | 0.0402 | 0.1546 | 0.3267 | 0.0000 | 1.03 |
| 41 | 7.08 | 0.0427 | 0.1575 | 0.3317 | 0.0000 | 1.01 |
| 42 | 7.14 | 0.0396 | 0.1444 | 0.3031 | 0.0000 | 1.10 |
| 43 | 7.33 | 0.0384 | 0.1538 | 0.3276 | 0.0000 | 1.04 |
| 44 | 7.46 | 0.0418 | 0.1784 | 0.3864 | 0.0000 | 0.892 |
| 45 | 7.49 | 0.0478 | 0.1707 | 0.3601 | 0.0000 | 0.932 |
| 46 | 7.67 | 0.0387 | 0.1501 | 0.3209 | 0.0000 | 1.06 |
| 47 | 7.74 | 0.0594 | 0.2123 | 0.4466 | 0.0000 | 0.750 |
| 48 | 8.08 | 0.0499 | 0.1785 | 0.3738 | 0.0000 | 0.892 |
| 49 | 8.20 | 0.0385 | 0.1276 | 0.2639 | 0.0000 | 1.25 |
| 50 | 8.47 | 0.0385 | 0.1413 | 0.2972 | 0.0000 | 1.13 |
| 51 | 8.58 | 0.0499 | 0.1747 | 0.3660 | 0.0000 | 0.911 |
| 52 | 8.68 | 0.0432 | 0.1446 | 0.3001 | 0.0000 | 1.10 |
| 53 | 8.74 | 0.0459 | 0.1547 | 0.3221 | 0.0000 | 1.03 |
| 54 | 8.85 | 0.0470 | 0.1416 | 0.2898 | 0.0000 | 1.12 |
| 55 | 8.96 | 0.0372 | 0.1062 | 0.2147 | 0.0000 | 1.50 |
| 56 | 9.11 | 0.0306 | 0.0918 | 0.1876 | 0.0000 | 1.73 |
| 57 | 9.24 | 0.0403 | 0.1215 | 0.2492 | 0.0000 | 1.31 |
| 58 | 9.51 | 0.0764 | 0.2335 | 0.4770 | 0.0000 | 0.682 |
| 59 | 9.62 | 0.0532 | 0.1626 | 0.3350 | 0.0000 | 0.979 |
| 60 | 9.73 | 0.0660 | 0.1996 | 0.4112 | 0.0000 | 0.797 |
| 61 | 9.84 | 0.0464 | 0.1381 | 0.2841 | 0.0000 | 1.15 |
| 62 | 9.92 | 0.0468 | 0.1416 | 0.2919 | 0.0000 | 1.12 |
| 63 | 9.95 | 0.0571 | 0.1574 | 0.3189 | 0.0000 | 1.01 |
| 64 | 10.00 | 0.0398 | 0.1249 | 0.2602 | 0.0000 | 1.27 |
| 65 | 10.39 | 0.0732 | 0.2170 | 0.4457 | 0.0000 | 0.733 |
| 66 | 10.83 | 0.0986 | 0.2736 | 0.5558 | 0.0000 | 0.582 |
| 67 | 11.14 | 0.1613 | 0.4224 | 0.8469 | 0.0000 | 0.377 |
| 68 | 11.18 | 0.1643 | 0.4228 | 0.8482 | 0.0000 | 0.376 |
| 69 | 11.40 | 0.1711 | 0.4435 | 0.8901 | 0.0000 | 0.359 |
| 70 | 11.53 | 0.1653 | 0.4653 | 0.9483 | 0.0000 | 0.342 |
| 71 | 11.74 | 0.1640 | 0.4370 | 0.8827 | 0.0000 | 0.364 |
| 72 | 11.76 | 0.1543 | 0.4293 | 0.8758 | 0.0000 | 0.371 |
| 73 | 11.90 | 0.1644 | 0.4469 | 0.9068 | 0.0000 | 0.356 |
| 74 | 11.98 | 0.1799 | 0.5109 | 1.0449 | 0.0000 | 0.312 |
| 75 | 12.22 | 0.2027 | 0.5571 | 1.1220 | 0.0000 | 0.286 |
| 76 | 12.58 | 0.3610 | 0.9543 | 1.9008 | 0.0000 | 0.167 |
| 77 | 13.85 | 0.4264 | 0.9726 | 1.8914 | 0.0000 | 0.164 |
| 78 | 15.07 | 0.1701 | 0.3701 | 0.7153 | 0.0000 | 0.430 |
| 79 | 15.36 | 0.2174 | 0.5291 | 1.0475 | 0.0000 | 0.301 |
| 80 | 15.42 | 0.2046 | 0.4319 | 0.8283 | 0.0000 | 0.368 |
| 81 | 15.46 | 0.1386 | 0.2854 | 0.5446 | 0.0000 | 0.558 |
| 82 | 15.67 | 0.1416 | 0.2912 | 0.5558 | 0.0000 | 0.547 |
| 83 | 16.56 | 0.1507 | 0.2793 | 0.5201 | 0.0000 | 0.570 |
| 84 | 16.73 | 0.1452 | 0.2722 | 0.5077 | 0.0000 | 0.585 |
| 85 | 16.82 | 0.1218 | 0.2373 | 0.4467 | 0.0000 | 0.671 |
| 86 | 17.02 | 0.1576 | 0.2944 | 0.5490 | 0.0000 | 0.541 |
| 87 | 17.23 | 0.1519 | 0.2812 | 0.5216 | 0.0000 | 0.566 |
| 88 | 17.40 | 0.1417 | 0.2667 | 0.4968 | 0.0000 | 0.597 |
| 89 | 17.80 | 0.1850 | 0.3304 | 0.6069 | 0.0000 | 0.482 |
| 90 | 17.84 | 0.1619 | 0.2827 | 0.5165 | 0.0000 | 0.563 |
| 91 | 18.12 | 0.1480 | 0.2547 | 0.4635 | 0.0000 | 0.625 |
| 92 | 18.37 | 0.1368 | 0.2253 | 0.4059 | 0.0000 | 0.706 |
| 93 | 18.40 | 0.1161 | 0.1963 | 0.3557 | 0.0000 | 0.811 |
| 94 | 18.53 | 0.1904 | 0.3182 | 0.5748 | 0.0000 | 0.500 |
| 95 | 18.57 | 0.1845 | 0.3346 | 0.6145 | 0.0000 | 0.476 |
| 96 | 18.65 | 0.1332 | 0.2193 | 0.3946 | 0.0000 | 0.726 |
| 97 | 18.89 | 0.1629 | 0.2755 | 0.4982 | 0.0000 | 0.578 |
| 98 | 19.01 | 0.2776 | 0.4770 | 0.8647 | 0.0000 | 0.334 |
| 99 | 22.00 | 0.0327 | 0.0540 | 0.0960 | 0.0000 | 2.95 |
| 100 | 22.23 | 0.0402 | 0.0664 | 0.1180 | 0.0000 | 2.40 |
| 101 | 22.53 | 0.0329 | 0.0532 | 0.0940 | 0.0000 | 2.99 |
| 102 | 23.51 | 0.0479 | 0.0732 | 0.1270 | 0.0000 | 2.17 |

Over the whole mesh at 300 K, with the branches numbered by frequency and the means weighted by heat capacity:

| Branch | Mean THz | Heat capacity (kJ/(m³ K)) | Mean speed (km/s) | Mean width (THz) | Particle conductivity (mW/(m K)) |
| --- | --- | --- | --- | --- | --- |
| 1 | 1.64 | 34.0 | 1.698 | 0.0220 | 421.9 |
| 2 | 1.91 | 33.9 | 2.004 | 0.0302 | 512.4 |
| 3 | 2.11 | 33.8 | 1.760 | 0.0327 | 370.3 |
| 4 | 2.34 | 33.9 | 1.407 | 0.0368 | 187.1 |
| 5 | 2.48 | 33.9 | 1.298 | 0.0374 | 172.8 |
| 6 | 2.68 | 33.8 | 1.416 | 0.0409 | 124.3 |
| 7 | 2.82 | 33.8 | 1.153 | 0.0440 | 95.6 |
| 8 | 2.95 | 33.7 | 1.044 | 0.0486 | 58.6 |
| 9 | 3.08 | 33.7 | 0.944 | 0.0507 | 52.3 |
| 10 | 3.18 | 33.6 | 0.858 | 0.0534 | 36.9 |
| 11 | 3.30 | 33.6 | 0.873 | 0.0595 | 37.1 |
| 12 | 3.43 | 33.5 | 0.726 | 0.0644 | 20.1 |
| 13 | 3.58 | 33.4 | 0.588 | 0.0677 | 13.5 |
| 14 | 3.73 | 33.4 | 0.524 | 0.0722 | 9.5 |
| 15 | 3.86 | 33.3 | 0.400 | 0.0796 | 5.0 |
| 16 | 3.94 | 33.2 | 0.342 | 0.0807 | 3.7 |
| 17 | 4.03 | 33.2 | 0.367 | 0.0816 | 4.2 |
| 18 | 4.13 | 33.1 | 0.337 | 0.0845 | 3.5 |
| 19 | 4.23 | 33.1 | 0.401 | 0.0884 | 4.2 |
| 20 | 4.35 | 33.0 | 0.427 | 0.0834 | 5.5 |
| 21 | 4.47 | 32.9 | 0.437 | 0.0905 | 5.7 |
| 22 | 4.63 | 32.8 | 0.517 | 0.0874 | 6.8 |
| 23 | 4.77 | 32.7 | 0.550 | 0.0895 | 7.4 |
| 24 | 4.91 | 32.6 | 0.487 | 0.0904 | 5.8 |
| 25 | 5.03 | 32.6 | 0.486 | 0.0926 | 5.5 |
| 26 | 5.17 | 32.5 | 0.526 | 0.0949 | 5.8 |
| 27 | 5.31 | 32.4 | 0.443 | 0.1034 | 4.2 |
| 28 | 5.48 | 32.2 | 0.399 | 0.1226 | 2.6 |
| 29 | 5.60 | 32.2 | 0.338 | 0.1228 | 1.9 |
| 30 | 5.78 | 32.0 | 0.319 | 0.1061 | 2.0 |
| 31 | 5.94 | 31.9 | 0.414 | 0.1014 | 4.0 |
| 32 | 6.03 | 31.8 | 0.377 | 0.1054 | 3.3 |
| 33 | 6.14 | 31.7 | 0.413 | 0.1105 | 3.7 |
| 34 | 6.27 | 31.6 | 0.443 | 0.1175 | 3.6 |
| 35 | 6.38 | 31.5 | 0.433 | 0.1242 | 3.2 |
| 36 | 6.57 | 31.4 | 0.564 | 0.1289 | 6.8 |
| 37 | 6.69 | 31.3 | 0.561 | 0.1407 | 4.9 |
| 38 | 6.81 | 31.1 | 0.519 | 0.1452 | 4.2 |
| 39 | 6.92 | 31.1 | 0.454 | 0.1462 | 3.0 |
| 40 | 7.05 | 30.9 | 0.371 | 0.1487 | 2.3 |
| 41 | 7.18 | 30.8 | 0.310 | 0.1516 | 1.3 |
| 42 | 7.28 | 30.7 | 0.396 | 0.1625 | 2.1 |
| 43 | 7.37 | 30.6 | 0.372 | 0.1644 | 1.8 |
| 44 | 7.47 | 30.5 | 0.285 | 0.1832 | 0.9 |
| 45 | 7.64 | 30.4 | 0.519 | 0.2096 | 2.7 |
| 46 | 7.77 | 30.3 | 0.510 | 0.2330 | 2.4 |
| 47 | 7.89 | 30.1 | 0.451 | 0.2170 | 2.1 |
| 48 | 8.06 | 30.0 | 0.492 | 0.1948 | 2.7 |
| 49 | 8.29 | 29.7 | 0.409 | 0.1551 | 2.3 |
| 50 | 8.42 | 29.6 | 0.405 | 0.1555 | 2.2 |
| 51 | 8.53 | 29.5 | 0.384 | 0.1608 | 2.1 |
| 52 | 8.61 | 29.4 | 0.459 | 0.1579 | 3.0 |
| 53 | 8.73 | 29.3 | 0.378 | 0.1574 | 2.1 |
| 54 | 8.82 | 29.2 | 0.319 | 0.1639 | 1.3 |
| 55 | 8.92 | 29.1 | 0.370 | 0.1663 | 1.8 |
| 56 | 9.02 | 29.0 | 0.428 | 0.1872 | 1.9 |
| 57 | 9.39 | 28.6 | 0.457 | 0.1626 | 2.7 |
| 58 | 9.53 | 28.4 | 0.474 | 0.1861 | 2.7 |
| 59 | 9.69 | 28.2 | 0.316 | 0.1922 | 1.1 |
| 60 | 9.78 | 28.1 | 0.331 | 0.1857 | 1.2 |
| 61 | 9.88 | 28.0 | 0.391 | 0.1844 | 1.8 |
| 62 | 9.96 | 27.9 | 0.490 | 0.1889 | 3.2 |
| 63 | 10.10 | 27.8 | 0.486 | 0.2094 | 2.2 |
| 64 | 10.21 | 27.6 | 0.602 | 0.2205 | 3.0 |
| 65 | 10.39 | 27.4 | 0.356 | 0.2515 | 1.0 |
| 66 | 10.65 | 27.1 | 0.563 | 0.2549 | 2.5 |
| 67 | 10.85 | 26.9 | 0.849 | 0.3204 | 4.4 |
| 68 | 10.94 | 26.8 | 0.691 | 0.3298 | 2.8 |
| 69 | 11.12 | 26.6 | 0.935 | 0.3907 | 4.1 |
| 70 | 11.27 | 26.4 | 0.802 | 0.3771 | 3.1 |
| 71 | 11.43 | 26.2 | 0.730 | 0.3783 | 2.5 |
| 72 | 11.53 | 26.1 | 0.784 | 0.4034 | 2.7 |
| 73 | 11.62 | 26.0 | 0.733 | 0.4178 | 2.2 |
| 74 | 11.78 | 25.8 | 0.492 | 0.4407 | 1.0 |
| 75 | 11.94 | 25.6 | 0.621 | 0.4647 | 1.9 |
| 76 | 12.28 | 25.1 | 1.021 | 0.6720 | 2.7 |
| 77 | 14.84 | 21.9 | 1.005 | 0.5985 | 2.3 |
| 78 | 15.23 | 21.4 | 0.342 | 0.5420 | 0.3 |
| 79 | 15.49 | 21.1 | 0.390 | 0.4211 | 0.5 |
| 80 | 15.63 | 20.9 | 0.381 | 0.4899 | 0.4 |
| 81 | 15.90 | 20.6 | 0.951 | 0.4291 | 3.7 |
| 82 | 16.03 | 20.4 | 0.902 | 0.4376 | 2.9 |
| 83 | 16.33 | 20.0 | 1.030 | 0.4059 | 3.7 |
| 84 | 16.46 | 19.9 | 0.992 | 0.3923 | 3.1 |
| 85 | 16.84 | 19.4 | 0.981 | 0.3042 | 4.3 |
| 86 | 16.97 | 19.2 | 0.935 | 0.2956 | 4.0 |
| 87 | 17.22 | 18.9 | 0.603 | 0.2764 | 2.5 |
| 88 | 17.46 | 18.6 | 0.383 | 0.2764 | 0.9 |
| 89 | 17.93 | 18.0 | 0.962 | 0.2629 | 5.5 |
| 90 | 18.12 | 17.8 | 0.897 | 0.2773 | 5.4 |
| 91 | 18.29 | 17.6 | 0.452 | 0.3016 | 1.0 |
| 92 | 18.43 | 17.4 | 0.509 | 0.3127 | 1.2 |
| 93 | 18.56 | 17.3 | 0.751 | 0.3406 | 2.2 |
| 94 | 18.70 | 17.1 | 0.559 | 0.3795 | 1.1 |
| 95 | 19.05 | 16.7 | 1.071 | 0.3509 | 3.6 |
| 96 | 19.25 | 16.5 | 1.336 | 0.3609 | 5.1 |
| 97 | 19.49 | 16.2 | 1.257 | 0.2854 | 6.5 |
| 98 | 19.75 | 15.9 | 1.432 | 0.2529 | 8.4 |
| 99 | 22.11 | 13.3 | 0.162 | 0.0525 | 0.5 |
| 100 | 22.30 | 13.1 | 0.114 | 0.0760 | 0.1 |
| 101 | 22.53 | 12.8 | 0.182 | 0.0617 | 0.5 |
| 102 | 23.08 | 12.3 | 0.555 | 0.0562 | 4.1 |

The heat capacity comes to 2.79 MJ/(m³ K), and the last column to 2.38 W/(m K). The mean mode moves at 0.64 km/s and has a width of 0.19 THz, against a mean spacing between branches of 23.50/102 = 0.23 THz. Weighted by the particle conductivity, the median speed is 2.24 km/s, the median lifetime 6.9 ps and the median mean free path 17 nm.

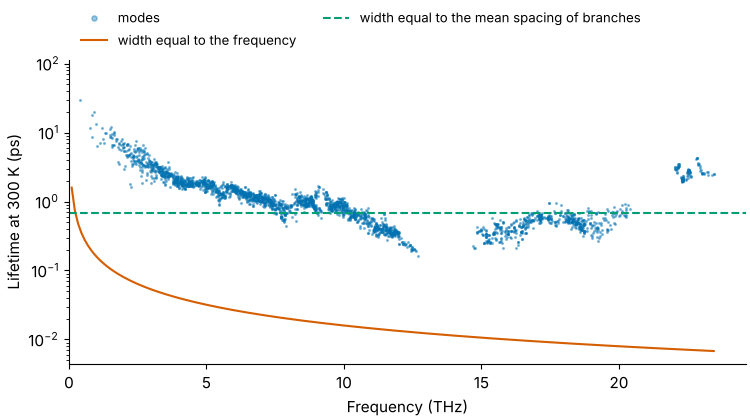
The lifetimes at 300 K of 2,500 modes of F2, picked at random from the mesh's distinct wave vectors. Modes below the dashed line overlap their neighbours, as do some above it where branches crowd. Below the solid line a mode would hardly oscillate, and none of those drawn lies there.

### The conductivity

Conductivities are in W/(m K). x, y and z are the Cartesian axes in which the conventional cell's unit vectors are a = (−1.000, 0.000, 0.000), b = (0.000, −1.000, 0.003), c = (−0.157, −0.010, 0.988).

| T (K) | xx | yy | zz | yz | xz | xy | Mean as particles | Mean between branches | Mean in total | Width ÷ frequency, capped at 100%, mean by heat capacity |
| --- | --- | --- | --- | --- | --- | --- | --- | --- | --- | --- |
| 50 | 34.730 | 44.470 | 6.232 | 0.820 | 0.531 | 0.565 | 28.465 | 0.012 | 28.477 | 0.1% |
| 100 | 11.363 | 14.210 | 2.143 | 0.217 | 0.144 | 0.146 | 9.134 | 0.105 | 9.239 | 0.5% |
| 150 | 6.758 | 8.359 | 1.339 | 0.118 | 0.083 | 0.076 | 5.255 | 0.230 | 5.486 | 0.9% |
| 200 | 4.988 | 6.123 | 1.047 | 0.081 | 0.060 | 0.049 | 3.714 | 0.339 | 4.052 | 1.3% |
| 300 | 3.505 | 4.262 | 0.833 | 0.049 | 0.041 | 0.027 | 2.381 | 0.486 | 2.867 | 2.1% |
| 400 | 2.836 | 3.428 | 0.758 | 0.034 | 0.032 | 0.018 | 1.768 | 0.573 | 2.341 | 2.9% |
| 500 | 2.446 | 2.942 | 0.725 | 0.026 | 0.027 | 0.013 | 1.410 | 0.628 | 2.038 | 3.6% |
| 600 | 2.187 | 2.620 | 0.710 | 0.019 | 0.023 | 0.010 | 1.174 | 0.665 | 1.839 | 4.3% |
| 750 | 1.928 | 2.295 | 0.701 | 0.013 | 0.019 | 0.008 | 0.939 | 0.703 | 1.641 | 5.4% |
| 900 | 1.754 | 2.076 | 0.701 | 0.008 | 0.016 | 0.006 | 0.782 | 0.728 | 1.510 | 6.5% |

At 300 K the principal values are 0.832, 3.51 and 4.26, and the terms between branches give 17% of the mean. From 300 to 600 K the mean goes as T to the power −0.64, where particles with a classical heat capacity would give −1. The value at 50 K hangs on few modes, and is the least sure.

With the heat capacity C, the mean conductivity gives the diffusivity κ/C, which sets how fast a change of temperature spreads, and the effusivity √(κC), which sets how much heat a surface takes up.

| T (K) | κ (W/(m K)) | C (MJ/(m³ K)) | Diffusivity (mm²/s) | Effusivity (W √s/(m² K)) |
| --- | --- | --- | --- | --- |
| 100 | 9.24 | 1.24 | 7.45 | 3390 |
| 300 | 2.87 | 2.79 | 1.03 | 2830 |
| 600 | 1.84 | 3.28 | 0.560 | 2460 |

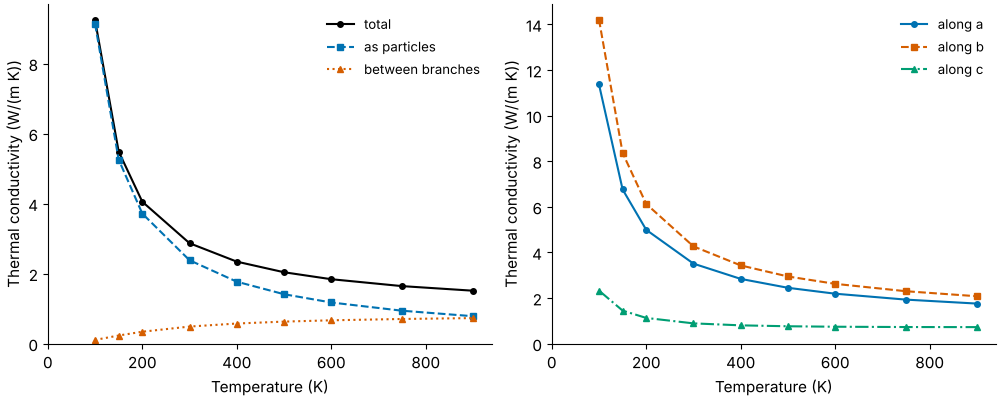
The lattice's thermal conductivity of F2, from the first run (on a mesh, with Lorentzian lines), as the mean over directions with its two parts (left), and in total along the conventional cell's axes (right).

### Which phonons carry it

| Frequency (THz) | Particle conductivity at 300 K (mW/(m K)) |
| --- | --- |
| 0.00 to 1.18 | 524.2 |
| 1.18 to 2.35 | 1128.4 |
| 2.35 to 3.53 | 437.2 |
| 3.53 to 4.70 | 61.6 |
| 4.70 to 5.88 | 36.5 |
| 5.88 to 7.05 | 36.0 |
| 7.05 to 8.23 | 18.1 |
| 8.23 to 9.41 | 17.9 |
| 9.41 to 10.58 | 17.2 |
| 10.58 to 11.76 | 24.5 |
| 11.76 to 12.93 | 4.9 |
| 12.93 to 14.11 | 0.0 |
| 14.11 to 15.28 | 2.4 |
| 15.28 to 16.46 | 12.5 |
| 16.46 to 17.63 | 14.2 |
| 17.63 to 18.81 | 16.8 |
| 18.81 to 19.99 | 20.9 |
| 19.99 to 21.16 | 2.0 |
| 21.16 to 22.34 | 0.6 |
| 22.34 to 23.51 | 4.6 |

| Mean free path up to (nm) | Share of the particle conductivity |
| --- | --- |
| 0.24 | 0.3% |
| 0.48 | 2.2% |
| 0.96 | 7.0% |
| 1.9 | 11.9% |
| 3.9 | 16.6% |
| 7.7 | 26.3% |
| 15 | 47.3% |
| 31 | 70.8% |
| 62 | 90.8% |
| 124 | 97.1% |

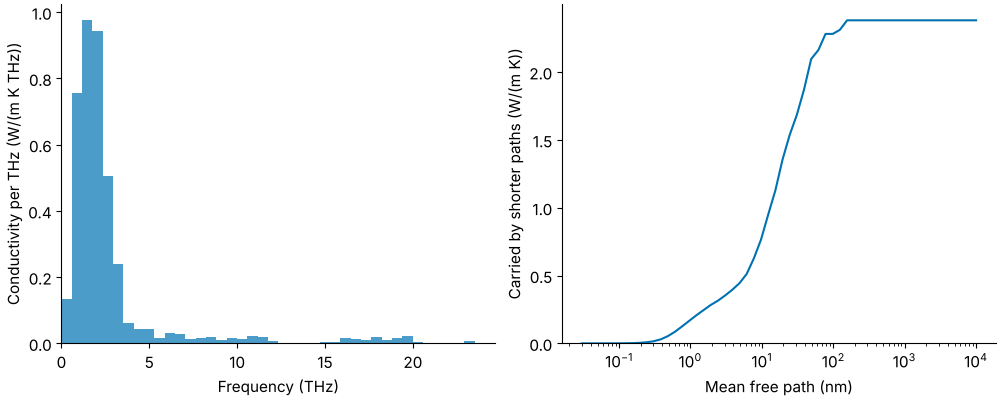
Which phonons of F2 carry the particle part of the conductivity at 300 K, by frequency (left) and accumulated over mean free path (right). Half of it comes from under 1.9 THz, and half from paths shorter than 17 nm.

Walls a distance L apart add a rate of about v/L to each mode. This is the mean conductivity with them, taking the terms between branches as unchanged, beside that of an isotopically pure crystal.

| T (K) | Large crystal | L = 10 nm | L = 30 nm | L = 100 nm | L = 1,000 nm | No isotopes |
| --- | --- | --- | --- | --- | --- | --- |
| 100 | 9.24 | 1.58 | 3.02 | 5.17 | 8.35 | 9.24 |
| 300 | 2.87 | 1.51 | 2.00 | 2.45 | 2.81 | 2.87 |
| 600 | 1.84 | 1.35 | 1.57 | 1.73 | 1.83 | 1.84 |

### Convergence

At 300 K, as means over directions in W/(m K):

| Run | Wave vectors | Range of the constants (Å) | As particles | Between branches | Total |
| --- | --- | --- | --- | --- | --- |
| Main | 192 | 4.93 | 2.381 | 0.486 | 2.867 |
| Coarser mesh | 60 | 4.93 | 2.110 | 0.489 | 2.599 |
| Coarser mesh and shorter range | 60 | 4.04 | 2.024 | 0.495 | 2.519 |

The bar below also uses the test against r²SCAN+rVV10 that was made for the thermal expansion, in which the potential's harmonic forces were 0.91 times DFT's, and its anharmonic ones 1.05 times.

The runs' differences give an error bar on the mean at 300 K. Where the finer mesh gives more, what a mesh misses is taken to go as its spacing. The particle part goes as the harmonic constants to the power 3.5, over the square of the cubic ones, and the coherence roughly as the root of the harmonic ones. Scaling each set to match DFT's forces gives the last two rows.

| Source | Arithmetic | Change (W/(m K)) |
| --- | --- | --- |
| Mesh, carried on to an endless one | (2.867 − 2.599)/(∛(192/60) − 1) | 0.566 |
| Range of the constants | 2.519 − 2.599 | −0.080 |
| The potential against DFT, in the particle part | 2.381 × (1.05²/0.91^3.5 − 1) | 1.271 |
| The potential against DFT, in the coherence | 0.486 × (1/√0.91 − 1) | 0.023 |

The root of the sum of their squares is 1.394 W/(m K).

A finite mesh misses the longest sound waves, and relaxation times treat collisions that keep the crystal momentum as if they resisted the flow. Both tend to make the value too low, and leaving out four-phonon scattering and defects makes it too high.

## The polymorph's values

At 300 K the mean is 2.9 ± 1.4 W/(m K). That bar is the mean's alone, and covers the mesh and the range of the third-order constants, and the potential's difference from DFT. It doesn't cover the harmonic supercell's size, four-phonon scattering, the shift of frequencies with temperature or defects, which may matter more.

At 300 K F2 conducts 3.51, 4.26 and 0.886 W/(m K) along its conventional axes a, b and c. Half of its particle part comes from mean free paths under 17 nm, and grains of 30 nm would bring the mean down to 2.00 W/(m K).

The formula for the coherence counts beating within one layer, chain or molecular unit as flow, even where no force joins that unit to the next. So it can overstate the conductivity across weak bonds, and with it the mean, which the bar doesn't cover. The potential has no spins, so magnetic order, its heat capacity and its coupling to the lattice are left out. For Co in F2 45% of the rms force isn't harmonic at 600 K, so that element's motion is rough from there. No separate long-range electric term is added to the phonons, so the splitting of longitudinal from transverse optical modes is missing at Γ and rough near it. The values are for a perfect crystal, and assume that the phase survives at each temperature.


